# Growing a film: the amorphous limit and substrates: VXe2Se3N, polymorph S1

The nominal charges in VXe2Se3N are V +5, Xe +2, Se -2 and N -3.

Five copies of S1, of 112 atoms each, were melted in the learned potential at 2000 K, which is superheated and no melting point, and held there for 8 ps. Each liquid was relaxed as it stood, and also cooled from 1500 to 400 K at 34.4 K/ps and then relaxed.

To melt it, the crystal was expanded and heated in steps. The slowest element's mean square displacement in each step, as the median of the five, and then in each held liquid over its second half:
```
1200 K  0.68 Å²
1600 K  2.61 Å²
2000 K  5.91 Å²
in the liquids: 14.4 11.5 8.7 10.5 5.4 Å²
```

Energies in meV/atom at 0 K. Strongest Bragg peak (S1 has 0.92; above 0.5 not counted as a glass). Share of the nominal anions bonded to another one.
```
melt  quench   E - E(S1)  V/V(S1)  Bragg peak  paired anions
   1  at once     +110.5     1.15        0.18           0.83  not fully relaxed
   2  at once     +106.3     1.12        0.19           0.83
   3  at once     +107.6     1.14        0.22           0.83
   4  at once      +85.1     1.15        0.16           0.91  not fully relaxed
   5  at once      +91.0     1.15        0.30           0.83
   1  cooled       +60.8     1.13        0.24           0.88
   2  cooled       +68.9     1.16        0.17           0.78
   3  cooled       +63.3     1.13        0.24           0.88  not fully relaxed
   4  cooled       +54.8     1.13        0.20           0.83
   5  cooled       +67.7     1.13        0.19           0.80
at once: 5 glasses, lowest +85.1, mean +100.1, standard deviation 11.3
cooled: 5 glasses, lowest +54.8, mean +63.1, standard deviation 5.7
```

The samples are small and were cooled in picoseconds, so a real amorphous film would lie lower, and the limit is an upper bound. The standard deviation is between melts, and leaves out the error of the potential. Only lattices were compared, with nothing calculated of the interface or of reactions at it. Matches in large cells often arise by chance.

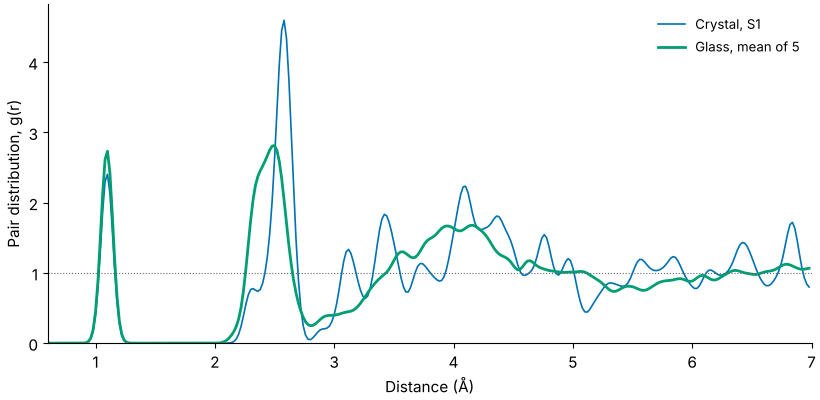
The pair distribution of all atoms in S1 and in the cooled glasses, broadened by 0.05 Å.

Each close polymorph's matches follow. Planes are indexed in the conventional cell on the first line, and a positive strain stretches the film.

```
S1: P1, a b c 6.908 11.347 23.977, angles 98.0 96.1 100.8, from DFT
substrates that match: 0 of 29
```

```
S28: P1, a b c 6.753 11.672 24.137, angles 100.0 93.0 106.7, from DFT
substrates that match: 0 of 29
```

```
S25: P1, a b c 6.771 11.601 24.330, angles 101.8 93.0 106.4, from DFT
substrates that match: 0 of 29
```

```
S19: P1, a b c 6.768 11.646 23.701, angles 88.6 88.2 73.3, from DFT
substrates that match: 0 of 29
```

```
S2: P1, a b c 6.753 11.671 24.428, angles 76.2 85.4 73.2, from DFT
substrates that match: 0 of 29
```

```
S10: P1, a b c 6.757 11.643 24.310, angles 99.8 94.5 106.5, from DFT
substrates that match: 0 of 29
```

```
S8: P1, a b c 6.772 11.602 23.664, angles 87.4 83.2 73.9, from DFT
substrates that match: 0 of 29
```

```
S223: P1, a b c 6.696 10.621 25.805, angles 79.3 86.3 89.9, from DFT
substrates that match: 0 of 29
```

```
S358: P1, a b c 5.171 6.792 26.173, angles 92.2 93.9 90.0, from DFT
substrates that match: 0 of 29
```

```
S59: P1, a b c 6.664 11.691 24.392, angles 101.5 94.0 106.5, from DFT
substrates that match: 0 of 29
```

```
S18: P1, a b c 6.657 11.650 24.354, angles 100.0 94.3 106.0, from DFT
substrates that match: 0 of 29
```

```
S7: P1, a b c 6.672 11.661 23.723, angles 90.0 84.8 73.4, from DFT
substrates that match: 0 of 29
```

```
S252: P1, a b c 6.672 10.656 25.917, angles 79.1 86.0 89.9, from DFT
substrates that match: 0 of 29
```
